# Thermoelectric transport: KRbTa3AuO9, polymorph F1

The bands are VASP's, in r²SCAN, with a Hubbard U where the polymorph has one.

The nominal charges in KRbTa3AuO9 are K +1, Rb +1, Ta +5, Au +1 and O -2.

## Thermoelectric transport in KRbTa3AuO9 (F1)

The values are those of one ordering, F1-1, which stands for 68% of the polymorph at 300 K. The other orderings are left out, and so is the scattering by disorder. The bands, and any rates of scattering, are those of the calculation of the carriers.

### From the bands alone

The Seebeck coefficient S is the mean entropy that a carrier takes with it, over its charge. It depends on how the time between collisions changes with energy, and not on its size, so with few carriers, all of one kind, the bands nearly settle it. Rigid bands are filled to each doping. Two simple models show how much it hangs on the scattering: one time for all carriers, and a rate in proportion to the density of states, as sound waves give. σ/τ is the conductivity for each second of that one time. A mean S is tr(σS)/tr σ, in which each direction counts by its conductivity, so off-diagonal terms can put it outside the three entries shown. The second model's rate can turn the sign of S, which is that model's doing and no prediction. Where heat excites about as many carriers as the doping gives, electrons and holes cancel in S, which then hangs on the gap and on the ratio of their times.

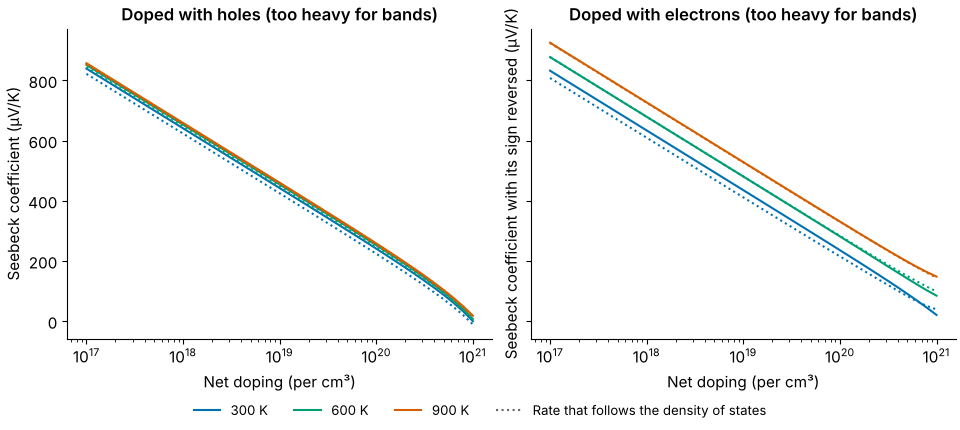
The Seebeck coefficient of KRbTa3AuO9 (F1) from its bands alone, for grains side by side. Solid lines give every carrier the same time between collisions, and dotted ones a rate of scattering in proportion to the density of states. Where the carriers are too heavy for bands, the values are only formal.

With holes, which are too heavy for band transport, so that these are formal values, BoltzTraP2's sums give the following, with S in μV/K:

| T (K) | Net doping per cm³ | Fermi level into the band (eV) | S xx | S yy | S zz | Mean S | Mean S in the second model | σ/τ (S/(m s)) |
| --- | --- | --- | --- | --- | --- | --- | --- | --- |
| 300 | 10¹⁷ | −0.221 | +829 | +840 | +857 | +840 | +822 | 1.92×10¹⁴ |
| 300 | 3×10¹⁷ | −0.193 | +735 | +745 | +762 | +745 | +727 | 5.75×10¹⁴ |
| 300 | 10¹⁸ | −0.162 | +631 | +642 | +659 | +641 | +624 | 1.92×10¹⁵ |
| 300 | 3×10¹⁸ | −0.133 | +536 | +547 | +564 | +546 | +529 | 5.74×10¹⁵ |
| 300 | 10¹⁹ | −0.102 | +432 | +443 | +460 | +442 | +425 | 1.91×10¹⁶ |
| 300 | 3×10¹⁹ | −0.073 | +337 | +348 | +365 | +347 | +330 | 5.65×10¹⁶ |
| 300 | 10²⁰ | −0.041 | +230 | +242 | +260 | +241 | +224 | 1.81×10¹⁷ |
| 300 | 3×10²⁰ | −0.008 | +128 | +140 | +160 | +139 | +123 | 4.77×10¹⁷ |
| 300 | 10²¹ | +0.041 | −14 | +1 | +27 | 0 | −11 | 9.05×10¹⁷ |
| 600 | 10¹⁷ | −0.475 | +845 | +852 | +868 | +852 | +844 | 9.69×10¹³ |
| 600 | 3×10¹⁷ | −0.419 | +750 | +757 | +774 | +757 | +749 | 2.91×10¹⁴ |
| 600 | 10¹⁸ | −0.356 | +646 | +654 | +670 | +653 | +646 | 9.68×10¹⁴ |
| 600 | 3×10¹⁸ | −0.299 | +552 | +559 | +575 | +558 | +551 | 2.90×10¹⁵ |
| 600 | 10¹⁹ | −0.237 | +448 | +455 | +471 | +454 | +447 | 9.64×10¹⁵ |
| 600 | 3×10¹⁹ | −0.180 | +352 | +359 | +376 | +359 | +351 | 2.86×10¹⁶ |
| 600 | 10²⁰ | −0.115 | +246 | +253 | +270 | +253 | +245 | 9.17×10¹⁶ |
| 600 | 3×10²⁰ | −0.052 | +142 | +150 | +168 | +150 | +143 | 2.45×10¹⁷ |
| 600 | 10²¹ | +0.037 | −1 | +8 | +36 | +7 | +3 | 4.85×10¹⁷ |
| 900 | 10¹⁷ | −0.733 | +852 | +858 | +885 | +857 | +853 | 6.33×10¹³ |
| 900 | 3×10¹⁷ | −0.648 | +758 | +763 | +791 | +763 | +758 | 1.90×10¹⁴ |
| 900 | 10¹⁸ | −0.554 | +654 | +659 | +687 | +659 | +654 | 6.32×10¹⁴ |
| 900 | 3×10¹⁸ | −0.469 | +559 | +565 | +592 | +564 | +560 | 1.90×10¹⁵ |
| 900 | 10¹⁹ | −0.376 | +455 | +461 | +488 | +460 | +456 | 6.30×10¹⁵ |
| 900 | 3×10¹⁹ | −0.290 | +360 | +365 | +393 | +365 | +360 | 1.87×10¹⁶ |
| 900 | 10²⁰ | −0.193 | +253 | +259 | +288 | +259 | +254 | 6.01×10¹⁶ |
| 900 | 3×10²⁰ | −0.100 | +151 | +156 | +189 | +156 | +152 | 1.61×10¹⁷ |
| 900 | 10²¹ | +0.029 | +12 | +19 | +78 | +18 | +15 | 3.31×10¹⁷ |

With four different tenths of the k-points left out of the fit, the mean S at 300 K and 10¹⁹ holes per cm³ is +442.4, +442.4, +442.4 and +442.7.

With electrons, which are too heavy for band transport, so that these are formal values, BoltzTraP2's sums give the following, with S in μV/K:

| T (K) | Net doping per cm³ | Fermi level into the band (eV) | S xx | S yy | S zz | Mean S | Mean S in the second model | σ/τ (S/(m s)) |
| --- | --- | --- | --- | --- | --- | --- | --- | --- |
| 300 | 10¹⁷ | −0.204 | −821 | −851 | −797 | −833 | −808 | 4.37×10¹⁴ |
| 300 | 3×10¹⁷ | −0.175 | −726 | −757 | −702 | −738 | −714 | 1.31×10¹⁵ |
| 300 | 10¹⁸ | −0.144 | −623 | −653 | −599 | −634 | −610 | 4.37×10¹⁵ |
| 300 | 3×10¹⁸ | −0.116 | −528 | −558 | −504 | −539 | −515 | 1.31×10¹⁶ |
| 300 | 10¹⁹ | −0.084 | −424 | −454 | −400 | −436 | −412 | 4.35×10¹⁶ |
| 300 | 3×10¹⁹ | −0.055 | −329 | −359 | −306 | −341 | −318 | 1.29×10¹⁷ |
| 300 | 10²⁰ | −0.022 | −223 | −254 | −202 | −236 | −215 | 4.14×10¹⁷ |
| 300 | 3×10²⁰ | +0.014 | −123 | −155 | −108 | −138 | −124 | 1.11×10¹⁸ |
| 300 | 10²¹ | +0.069 | +1 | −33 | 0 | −21 | −39 | 2.24×10¹⁸ |
| 600 | 10¹⁷ | −0.456 | −861 | −891 | −865 | −878 | −878 | 2.51×10¹⁴ |
| 600 | 3×10¹⁷ | −0.399 | −767 | −797 | −770 | −783 | −783 | 7.53×10¹⁴ |
| 600 | 10¹⁸ | −0.336 | −663 | −693 | −666 | −679 | −679 | 2.51×10¹⁵ |
| 600 | 3×10¹⁸ | −0.280 | −568 | −598 | −572 | −585 | −585 | 7.53×10¹⁵ |
| 600 | 10¹⁹ | −0.217 | −464 | −494 | −468 | −481 | −481 | 2.50×10¹⁶ |
| 600 | 3×10¹⁹ | −0.160 | −369 | −399 | −374 | −386 | −387 | 7.44×10¹⁶ |
| 600 | 10²⁰ | −0.095 | −264 | −295 | −271 | −282 | −284 | 2.40×10¹⁷ |
| 600 | 3×10²⁰ | −0.032 | −167 | −199 | −178 | −186 | −191 | 6.59×10¹⁷ |
| 600 | 10²¹ | +0.054 | −58 | −96 | −95 | −85 | −99 | 1.58×10¹⁸ |
| 900 | 10¹⁷ | −0.721 | −893 | −941 | −936 | −926 | −925 | 1.82×10¹⁴ |
| 900 | 3×10¹⁷ | −0.635 | −798 | −846 | −842 | −831 | −830 | 5.46×10¹⁴ |
| 900 | 10¹⁸ | −0.542 | −694 | −743 | −738 | −727 | −726 | 1.82×10¹⁵ |
| 900 | 3×10¹⁸ | −0.457 | −600 | −648 | −643 | −632 | −632 | 5.45×10¹⁵ |
| 900 | 10¹⁹ | −0.363 | −496 | −544 | −540 | −529 | −528 | 1.81×10¹⁶ |
| 900 | 3×10¹⁹ | −0.277 | −401 | −450 | −446 | −434 | −433 | 5.41×10¹⁶ |
| 900 | 10²⁰ | −0.182 | −297 | −347 | −344 | −331 | −330 | 1.77×10¹⁷ |
| 900 | 3×10²⁰ | −0.090 | −201 | −254 | −256 | −239 | −238 | 4.99×10¹⁷ |
| 900 | 10²¹ | +0.027 | −96 | −162 | −180 | −148 | −144 | 1.37×10¹⁸ |

With four different tenths of the k-points left out of the fit, the mean S at 300 K and 10¹⁹ electrons per cm³ is −435.7, −436.4, −436.0 and −436.0.

### Limits

The error bar on a Seebeck coefficient from the bands alone is its largest change when a tenth of the k-points is left out of the fit. That covers the sampling alone, and not the functional or the model. Spin–orbit coupling is left out of F1-1, though heavy elements make up much of a band edge in the run that relaxed the cell, so that side's mass is uncertain. No power factor is given for holes. The holes' conductivity mass is over 3 electron masses, so they would go only about an atomic spacing between collisions, and band transport doesn't describe them. No power factor is given for electrons. The electrons' conductivity mass is over 3 electron masses, so they would go only about an atomic spacing between collisions, and band transport doesn't describe them. The holes are so heavy that they may hop, and the Seebeck coefficient of a band then doesn't apply. The electrons are so heavy that they may hop, and the Seebeck coefficient of a band then doesn't apply. The bands are taken as rigid, and as they are at 0 K. Whether the crystal can be doped so far, or survives these temperatures, isn't decided here.
